# Inelastic neutron scattering: Ca3Cr2Ga2O3F18, polymorph S16

The nominal charges in Ca3Cr2Ga2O3F18 are Ca +2, Cr +6, Ga +3, O -2 and F -1.

The phonons here are calculated in the learned interatomic potential that was used for the structure search.

A neutron that creates a phonon loses that phonon's energy, so the scattering at each momentum transfer Q maps the spectrum. For one mode of angular frequency ω and eigenvector e, the strength is |Σ b·exp(−Q·U·Q/2)·(Q·e)/√m|²·(n + 1)·ħ/(2ω). Σ runs over the primitive cell's N atoms, b is the natural element's coherent scattering length in pymatgen's table, U the atom's mean square displacement, m its mass and n the mode's occupation. The dynamical matrix is taken at Q with the atoms' positions in its phases, so e already holds the phase factor through which the atoms interfere. S(Q, E) is the sum of the strengths in an energy bin, averaged over the directions of Q, and divided by N and by the bin's width. Modes under 0.1 THz are left out.

## Polymorph S16

The phonons are the learned potential's, from a supercell of 3024 atoms. In each of 40 shells of Q, 0.25 1/Å thick, 100 vectors were drawn at random. The table gives S(Q, E) in thousandths of fm² per meV and atom, averaged over ranges of Q in 1/Å. Empty rows are skipped. Below the optical modes the scattering comes from few of the vectors, and is the least sure. Warming fills the low modes, but its thermal factor also weakens every one-phonon line, so the warm spectrum can lie under the cold one at high energies.

| Energy (meV) | 20 K, Q 0 to 2 | 20 K, Q 2 to 4 | 20 K, Q 4 to 6 | 20 K, Q 6 to 8 | 20 K, Q 8 to 10 | 300 K, Q 2 to 10 |
| --- | --- | --- | --- | --- | --- | --- |
| 0.0 to 2.6 | 0.5 | 3.7 | 11.3 | 32.1 | 46.6 | 136.1 |
| 2.6 to 5.2 | 1.3 | 17.1 | 43.9 | 67.6 | 100.6 | 191.7 |
| 5.2 to 7.8 | 6.7 | 40.6 | 122.7 | 216.0 | 227.2 | 264.9 |
| 7.8 to 10.4 | 5.2 | 45.4 | 106.0 | 187.0 | 236.5 | 218.7 |
| 10.4 to 13.0 | 4.8 | 46.4 | 114.1 | 190.8 | 242.9 | 177.9 |
| 13.0 to 15.6 | 3.6 | 40.2 | 102.3 | 164.6 | 212.0 | 124.7 |
| 15.6 to 18.2 | 2.0 | 27.7 | 67.4 | 116.1 | 162.4 | 109.2 |
| 18.2 to 20.8 | 2.2 | 25.8 | 60.1 | 105.7 | 150.2 | 91.3 |
| 20.8 to 23.4 | 2.2 | 24.4 | 60.8 | 104.9 | 152.7 | 85.1 |
| 23.4 to 26.1 | 1.9 | 18.2 | 44.2 | 79.4 | 115.6 | 60.4 |
| 26.1 to 28.7 | 1.9 | 17.7 | 42.2 | 75.3 | 106.6 | 54.1 |
| 28.7 to 31.3 | 1.5 | 12.2 | 29.8 | 55.6 | 76.8 | 37.3 |
| 31.3 to 33.9 | 1.8 | 13.3 | 33.0 | 60.8 | 84.7 | 39.4 |
| 33.9 to 36.5 | 1.6 | 9.6 | 26.0 | 45.7 | 64.9 | 29.2 |
| 36.5 to 39.1 | 1.8 | 11.0 | 28.1 | 51.2 | 71.8 | 31.0 |
| 39.1 to 41.7 | 1.9 | 10.5 | 27.4 | 48.0 | 72.3 | 29.6 |
| 41.7 to 44.3 | 2.2 | 10.8 | 28.8 | 52.0 | 72.3 | 30.5 |
| 44.3 to 46.9 | 2.1 | 10.3 | 28.5 | 50.7 | 74.0 | 30.1 |
| 46.9 to 49.5 | 1.8 | 7.3 | 19.8 | 37.0 | 55.6 | 21.2 |
| 49.5 to 52.1 | 0.6 | 2.5 | 6.8 | 12.5 | 19.1 | 7.2 |
| 52.1 to 54.7 | 0.7 | 3.9 | 10.7 | 18.4 | 28.6 | 11.2 |
| 54.7 to 57.3 | 0.4 | 2.9 | 7.9 | 13.8 | 20.4 | 8.3 |
| 57.3 to 59.9 | 1.1 | 5.7 | 15.7 | 26.2 | 41.2 | 16.1 |
| 59.9 to 62.5 | 0.4 | 2.5 | 6.8 | 11.2 | 18.7 | 7.1 |
| 65.1 to 67.7 | 0.5 | 2.4 | 5.9 | 10.6 | 16.4 | 6.1 |
| 67.7 to 70.3 | 0.8 | 4.0 | 10.3 | 16.1 | 26.9 | 9.6 |
| 70.3 to 72.9 | 0.6 | 2.8 | 7.4 | 12.3 | 20.3 | 7.1 |
| 72.9 to 75.5 | 0.6 | 2.5 | 7.1 | 12.3 | 19.2 | 6.9 |
| 75.5 to 78.2 | 0.5 | 1.9 | 4.6 | 8.5 | 14.0 | 4.8 |
| 78.2 to 80.8 | 0.7 | 2.3 | 6.3 | 9.8 | 16.6 | 5.6 |
| 80.8 to 83.4 | 0.4 | 1.6 | 4.4 | 7.9 | 12.5 | 4.1 |
| 83.4 to 86.0 | 0.0 | 0.2 | 0.4 | 0.7 | 1.0 | 0.4 |
| 125.0 to 127.7 | 0.2 | 1.2 | 2.5 | 5.5 | 6.3 | 2.1 |
| 195.4 to 198.0 | 0.1 | 1.4 | 1.8 | 2.4 | 3.8 | 0.4 |

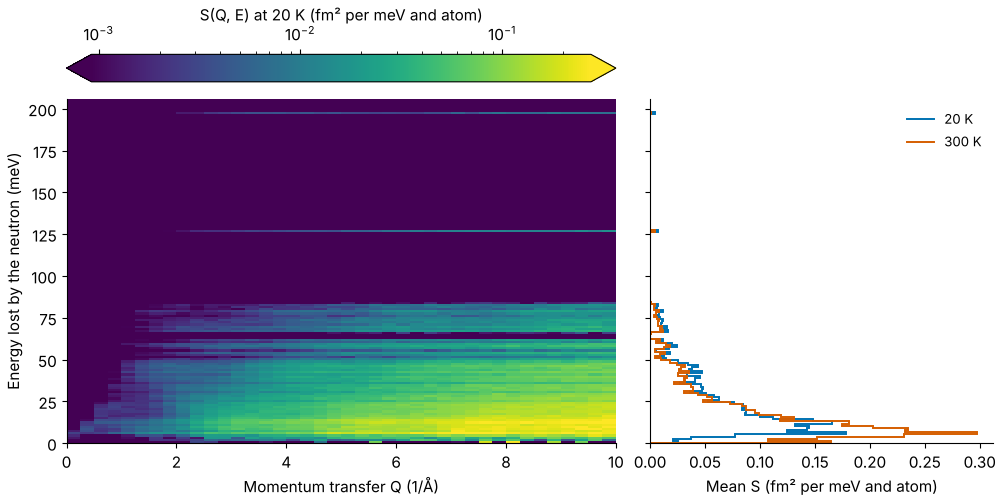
The coherent one-phonon scattering by a powder of S16 at 20 K (left, on a logarithmic scale), and its mean over Q from 2 to 10 1/Å at two temperatures (right). The speckle comes from sampling 100 vectors in each shell of Q.

These are the peaks of the mean spectrum at 20 K. A peak is a bin, 1.30 meV wide, that stands over three combined standard errors above the dip between it and any higher one. The search starts after the first bin that lies wholly above 0.1 THz, and at most the ten highest are listed.

| Energy (meV) | THz | S (fm² per meV and atom) | Standard error of S over ten batches of directions |
| --- | --- | --- | --- |
| 5.9 | 1.42 | 0.1786 | ±0.0057 |
| 9.8 | 2.36 | 0.1448 | ±0.0025 |
| 12.4 | 2.99 | 0.1652 | ±0.0013 |
| 26.7 | 6.46 | 0.0623 | ±0.0010 |
| 33.2 | 8.03 | 0.0482 | ±0.0008 |
| 39.7 | 9.61 | 0.0451 | ±0.0008 |
| 42.3 | 10.24 | 0.0469 | ±0.0010 |
| 46.2 | 11.18 | 0.0439 | ±0.0008 |
| 54.1 | 13.07 | 0.0182 | ±0.0003 |
| 58.0 | 14.02 | 0.0244 | ±0.0004 |

## Limits

As a test, six supercells were drawn from the harmonic phonons' own distribution of displacements, with zero-point motion. This is the rms force that the harmonic constants miss in them, as a share of the whole, at the first of 100, 300 and 600 K where it passes 40%. The test's supercell is smaller than the phonons', and has harmonic constants of its own. A large share need not shift an element's mean frequency much.

| T (K) | All atoms of S16 | O | F | Ca | Cr | Ga |
| --- | --- | --- | --- | --- | --- | --- |
| 100 | 38% | 54% | 19% | 21% | 18% | 23% |
| 300 | 64% | 85% | 26% | 29% | 27% | 29% |

The bars cover the sampling alone. Incoherent scattering, absorption, scattering by several phonons and the modes' widths are left out, as is which Q and E an instrument can reach. In S16 64% of the rms force at 300 K isn't harmonic, so its values at that temperature and above are rough. For O in S16 54% of the rms force isn't harmonic at 100 K, so that element's motion is rough from there. No separate long-range electric term is added to the phonons, so the splitting of longitudinal from transverse optical modes is missing at Γ and rough near it. The potential has no spins, and magnetic scattering is left out.
